# Isotope shifts of the vibrations: FrMnCl3, polymorph S46

The nominal charges in FrMnCl3 are Fr +1, Mn +2 and Cl -1.

The modes are from r²SCAN+rVV10 with a Hubbard U of 2.74 eV on Mn, in our DFT code. The log of the vibrations tells of the spins and the U.

Changing an isotope changes the masses and leaves the force constants alone, so the shifts show which atoms each line belongs to. The dynamical matrix was built again from the force constants that were calculated for the vibrations at Γ, with each of the elements below in turn given another mass, and modes were paired by the overlap of their eigenvectors. A star marks a pair whose squared overlap is under 0.7, where the new mass mixes neighbouring modes and the shift means little. The masses are physical constants.

| Element | Usual mass (amu) | Substituted mass (amu) |
| --- | --- | --- |
| Cl | 35.450 | 36.966 |

| cm⁻¹ | Symmetry | Cl's share (%), and shift with ³⁷Cl (cm⁻¹) |
| --- | --- | --- |
| 33.2 | B1g | 0, 0.00 |
| 43.4 | E2g | 3, -0.03 |
| 44.8 | A2u | 36, -0.34 |
| 67.3 | E1u | 37, -0.52 |
| 78.8 | A2g | 100, -1.63 |
| 92.9 | E2u | 22, -0.44 |
| 110.3 | B1u | 100, -2.29 |
| 122.3 | E1g | 100, -2.53 |
| 130.1 | E2g | 97, -2.62 |
| 148.7 | E1u | 86, -2.65 |
| 172.5 | A2u | 36, -1.28 |
| 178.2 | B2u | 54, -2.03 |
| 179.8 | E2g | 100, -3.72 |
| 185.5 | E2u | 78, -2.99 |
| 209.7 | B1g | 100, -4.34 |
| 236.3 | E1u | 50, -2.42 |
| 252.4 | A1g | 100, -5.23 |
| 279.1 | B2u | 46, -2.63 |

For a small change of mass, or a mode that the element dominates, and unless the mode mixes with a near one of its own symmetry, a shift is close to ω[√(1 − s(1 − m/m′)) − 1], where m and m′ are the two masses and s is the element's share of the kinetic energy. That is exact for a diatomic molecule, and for any mode to first order in the change of mass. For the mode at 252 cm⁻¹ (A1g) with ³⁷Cl that is 252.4 × [√(1 − 1.000 × 0.0410) − 1] = -5.23 cm⁻¹, against -5.23 from the whole matrix. The shifts are harmonic, and leave out the change of volume and the disorder of a mixture of isotopes.

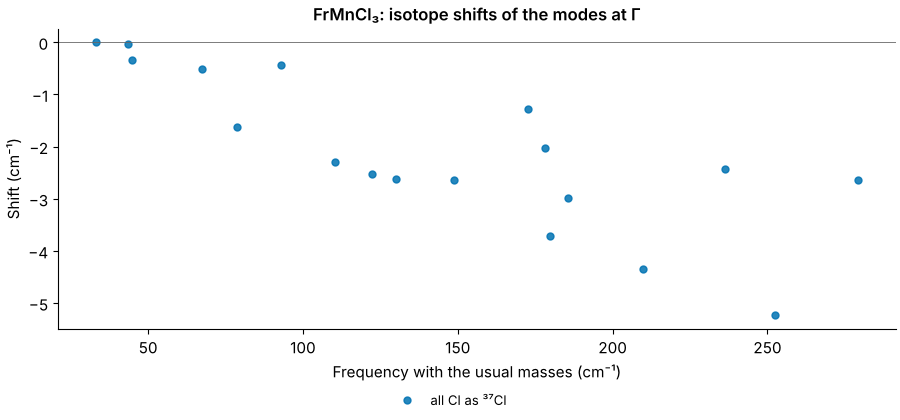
How far each real mode at Γ of polymorph S46 of FrMnCl3 moves when all atoms of one element are given another isotope's mass.
